# The statistical mechanics of NaCuAgAuO2

The nominal charges in NaCuAgAuO2 are Na +1, Cu +1, Ag +1, Au +1 and O -2. This works out the orderings within each of its polymorphs, which polymorph is lowest at each temperature, and whether it would split into other compounds. These energies come from a learned interatomic potential, not from DFT, and are for static structures at zero pressure. Heights are in meV per atom above the lowest state that the search found. A structure is given by its space group, its conventional cell in Å and degrees, and one atom of each site, with its Wyckoff position and fractional coordinates. Wave vectors and meshes refer to the primitive cell that was calculated, which isn't always the one printed. An atom's neighbours are those within 1.2 times the distance of its nearest, with each distance scaled by the two atoms' covalent radii, and any within the sum of those radii.

## Exchanges

The energy in eV to exchange two atoms and relax, from the cheapest to the dearest exchange tried:
In S1, in a cell of 48 atoms: Na with Cu, 1.04 to 3.26; Na with Ag, 1.97 to 2.24; Na with Au, 3.52 to 3.64; Cu with Ag, 1.55 to 1.65; Cu with Au, 1.26 to 1.31; Ag with Au, 0.20 to 0.25.
In S178, in a cell of 48 atoms: Na with Cu, 0.41 to 3.58; Na with Ag, 1.29 to 2.21; Na with Au, 2.77 to 4.15; Cu with Ag, 1.08 to 2.03; Cu with Au, 1.18 to 1.37; Ag with Au, 0.15 to 0.27.
In S262, in a cell of 48 atoms: Na with Cu, 1.61 to 3.07; Na with Ag, 1.45 to 2.67; Na with Au, 2.83 to 3.72; Cu with Ag, 1.43 to 1.92; Cu with Au, 1.10 to 1.40; Ag with Au, -0.03 to 0.36.
In S291, in a cell of 48 atoms: Na with Cu, 1.59 to 2.99; Na with Ag, 1.85 to 2.63; Na with Au, 2.98 to 4.11; Cu with Ag, 1.46 to 1.92; Cu with Au, 1.08 to 1.26; Ag with Au, -0.21 to 0.23.
In S309, in a cell of 48 atoms: Na with Cu, 1.60 to 3.01; Na with Ag, 1.79 to 2.62; Na with Au, 2.91 to 3.86; Cu with Ag, 1.39 to 1.92; Cu with Au, 1.10 to 1.22; Ag with Au, -0.16 to 0.30.
In S313, in a cell of 48 atoms: Na with Cu, -0.83 to 2.85; Na with Ag, 0.61 to 2.15; Na with Au, 2.74 to 3.08; Cu with Ag, 0.81 to 2.04; Cu with Au, 1.08 to 1.40; Ag with Au, 0.16 to 0.28.
In S335, in a cell of 48 atoms: Na with Cu, 1.40 to 2.88; Na with Ag, 1.68 to 2.59; Na with Au, 2.47 to 3.86; Cu with Ag, 1.34 to 1.97; Cu with Au, 1.13 to 1.30; Ag with Au, -0.16 to 0.30.
In S342, in a cell of 48 atoms: Na with Cu, 0.75 to 2.86; Na with Ag, 1.43 to 2.92; Na with Au, 2.59 to 3.48; Cu with Ag, 1.32 to 1.92; Cu with Au, 1.24 to 1.57; Ag with Au, -0.14 to 0.29.
In S344, in a cell of 48 atoms: Na with Cu, 0.70 to 3.42; Na with Ag, 1.78 to 2.59; Na with Au, 2.74 to 3.55; Cu with Ag, 1.37 to 2.03; Cu with Au, 0.98 to 1.41; Ag with Au, 0.03 to 0.27.
In S345, in a cell of 48 atoms: Na with Cu, 0.96 to 3.01; Na with Ag, 1.84 to 2.39; Na with Au, 2.45 to 3.54; Cu with Ag, 1.39 to 1.91; Cu with Au, 1.10 to 1.26; Ag with Au, -0.12 to 0.37.
In S346, in a cell of 48 atoms: Na with Cu, 1.76 to 2.90; Na with Ag, 1.75 to 2.95; Na with Au, 2.34 to 3.34; Cu with Ag, 1.50 to 2.07; Cu with Au, 1.15 to 1.64; Ag with Au, 0.01 to 0.34.
In S347, in a cell of 48 atoms: Na with Cu, 0.21 to 3.04; Na with Ag, 1.63 to 2.32; Na with Au, 2.49 to 3.54; Cu with Ag, 1.38 to 1.93; Cu with Au, 1.10 to 1.26; Ag with Au, -0.15 to 0.22.
In S3147, in a cell of 36 atoms: Na with Cu, -0.46 to 1.08; Na with Ag, -0.41 to 1.02; Na with Au, -0.19 to 1.71; Cu with Ag, 0.23 to 1.18; Cu with Au, -0.48 to 0.51; Ag with Au, -0.32 to 0.59.

## Framework F1

Framework F1 was taken from state S1. In its cell of 48 atoms, Na, Cu, Ag and Au share sites, which gives 99561092450391000 arrangements. With the shared sites taken as alike it has space group P21/m, and 8 symmetry operations map the cell on itself. 2694 distinct ones were relaxed. A lattice cluster expansion proposed most of them, by importance sampling, but every energy is the potential's own. In 965 the atoms left the framework as they relaxed. Most random orderings don't keep this framework.

At 300 K, kT = 0.02585 eV. For F1, the 10 largest terms g exp(−ΔE/kT), with ΔE in eV for the cell of 48 atoms above its lowest ordering, and g the number of arrangements that an ordering stands for:
2 × exp(−0.0003/0.02585) = 1.978
1 × exp(−0.0000/0.02585) = 1
1 × exp(−0.0264/0.02585) = 0.3595
2 × exp(−0.1347/0.02585) = 0.0109
2 × exp(−0.1347/0.02585) = 0.0109
2 × exp(−0.1372/0.02585) = 0.0099
2 × exp(−0.1376/0.02585) = 0.009754
8 × exp(−0.1783/0.02585) = 0.008081
8 × exp(−0.1784/0.02585) = 0.008051
8 × exp(−0.1785/0.02585) = 0.008021
The other 2684 orderings add 0.06463.
Z = 3.468, so F = −kT ln Z = -0.0321 eV for the cell, or -0.67 meV/atom. The mean ΔE is 0.0096 eV, so S = ln Z + ⟨ΔE⟩/kT = 1.243 + 0.371 = 1.615 k for the cell, against ln 99561092450391000 = 39.140 k for a random arrangement.

At 900 K, kT = 0.07756 eV. For F1, the 10 largest terms g exp(−ΔE/kT), with ΔE in eV for the cell of 48 atoms above its lowest ordering, and g the number of arrangements that an ordering stands for:
2 × exp(−0.0003/0.07756) = 1.993
1 × exp(−0.0000/0.07756) = 1
8 × exp(−0.1783/0.07756) = 0.8027
8 × exp(−0.1784/0.07756) = 0.8017
8 × exp(−0.1785/0.07756) = 0.8007
8 × exp(−0.1832/0.07756) = 0.7536
1 × exp(−0.0264/0.07756) = 0.711
8 × exp(−0.1878/0.07756) = 0.7105
8 × exp(−0.1881/0.07756) = 0.7079
8 × exp(−0.1883/0.07756) = 0.7057
The other 2684 orderings add 42.14.
Z = 51.13, so F = −kT ln Z = -0.3051 eV for the cell, or -6.36 meV/atom. The mean ΔE is 0.3483 eV, so S = ln Z + ⟨ΔE⟩/kT = 3.934 + 4.491 = 8.425 k for the cell, against ln 99561092450391000 = 39.140 k for a random arrangement.

For F1 against temperature: the mean energy and the free energy of the arrangements (meV/atom above the lowest state, without vibrations), their entropy and heat capacity (k per atom), the lowest ordering's share, and the Warren–Cowley parameters of nearest shared sites (Na-Cu, Na-Ag, Na-Au, Cu-Ag, Cu-Au, Ag-Au), which are negative where unlike neighbours are commoner than by chance. Where the atoms' sizes differ much, that shell can miss the longer bonds, and since the parameters are normalised by the overall composition they can then pass their usual bounds. An ordering's symmetry copies count as arrangements here. A random arrangement's entropy is 0.815 k per atom.
100 K: E -0.5, F -0.7, S 0.024, C 0.003, lowest 33%, α -0.08 0.37 1.00 0.68 1.00 -0.91
200 K: E -0.5, F -1.0, S 0.027, C 0.006, lowest 31%, α -0.09 0.41 1.00 0.64 1.00 -0.91
300 K: E -0.4, F -1.2, S 0.034, C 0.038, lowest 29%, α -0.10 0.43 1.00 0.61 1.00 -0.92
450 K: E +0.8, F -1.9, S 0.069, C 0.141, lowest 20%, α -0.11 0.47 0.98 0.60 0.99 -1.00; 2.9% rests on samples worth 31 independent ones
600 K: E +2.9, F -3.0, S 0.115, C 0.169, lowest 10%, α -0.12 0.52 0.95 0.61 0.96 -1.13; 14% rests on samples worth 94 independent ones
750 K: E +5.0, F -4.8, S 0.151, C 0.147, lowest 4.3%, α -0.12 0.56 0.93 0.63 0.94 -1.25; 31% rests on samples worth 172 independent ones
900 K: E +6.7, F -6.9, S 0.176, C 0.121, lowest 2.0%, α -0.13 0.58 0.90 0.64 0.92 -1.33; 46% rests on samples worth 252 independent ones
1050 K: E +8.1, F -9.3, S 0.193, C 0.100, lowest 1.0%, α -0.13 0.61 0.89 0.65 0.90 -1.39; 58% rests on samples worth 325 independent ones
1200 K: E +9.3, F -11.9, S 0.205, C 0.086, lowest 0.5%, α -0.13 0.62 0.87 0.66 0.89 -1.43; 67% rests on samples worth 382 independent ones
1500 K: E +11.4, F -17.4, S 0.223, C 0.078, lowest 0.2%, α -0.14 0.65 0.85 0.67 0.87 -1.48; 78% rests on samples worth 444 independent ones
1800 K: E +13.6, F -23.4, S 0.238, C 0.093, lowest 0.1%, α -0.13 0.67 0.83 0.67 0.84 -1.49; 84% rests on samples worth 438 independent ones

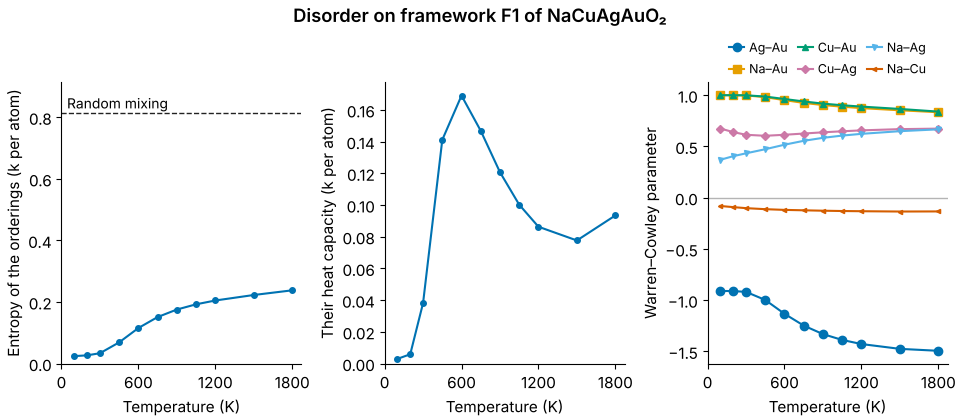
The orderings of framework F1 in equilibrium, without vibrations. Their entropy is 0.034 k per atom at 300 K and 0.176 at 900 K, against 0.815 for random mixing. A negative Warren–Cowley parameter means that unlike neighbours are commoner than by chance.

The lowest ordering of F1:
P1; a 5.625, b 6.603, c 18.950, α 89.2, β 90.0, γ 64.8
Na 0.430 0.898 0.707
Na 0.580 0.098 0.302
Na 0.691 0.375 0.434
Na 0.312 0.633 0.575
Na 0.924 0.910 0.707
Na 0.074 0.110 0.302
Na 0.192 0.375 0.435
Na 0.813 0.633 0.575
Cu 0.325 0.609 0.284
Cu 0.443 0.872 0.435
Cu 0.680 0.399 0.726
Cu 0.561 0.135 0.574
Cu 0.825 0.609 0.283
Cu 0.943 0.872 0.435
Cu 0.061 0.135 0.574
Cu 0.180 0.399 0.726
Ag 0.564 0.131 0.849
Ag 0.441 0.876 0.160
Ag 0.309 0.640 0.845
Ag 0.696 0.367 0.164
Ag 0.064 0.131 0.849
Ag 0.941 0.877 0.160
Ag 0.809 0.640 0.845
Ag 0.196 0.367 0.164
Au 0.440 0.878 0.951
Au 0.565 0.128 0.058
Au 0.688 0.384 0.951
Au 0.318 0.624 0.058
Au 0.940 0.879 0.951
Au 0.065 0.129 0.058
Au 0.188 0.384 0.951
Au 0.818 0.624 0.059
O 0.460 0.819 0.277
O 0.593 0.071 0.423
O 0.411 0.936 0.586
O 0.526 0.188 0.732
O 0.671 0.397 0.287
O 0.292 0.674 0.448
O 0.712 0.334 0.562
O 0.315 0.611 0.722
O 0.979 0.820 0.277
O 0.093 0.072 0.423
O 0.911 0.936 0.586
O 0.045 0.188 0.732
O 0.190 0.397 0.287
O 0.792 0.674 0.447
O 0.212 0.334 0.562
O 0.833 0.611 0.722
Na has 5 O at 2.25–2.43 Å; Cu has 4 O at 1.85–1.93 Å; Ag has 1 O at 2.24–2.34 Å.
Volume 13.27 Å³/atom. Energy -0.6 meV/atom.

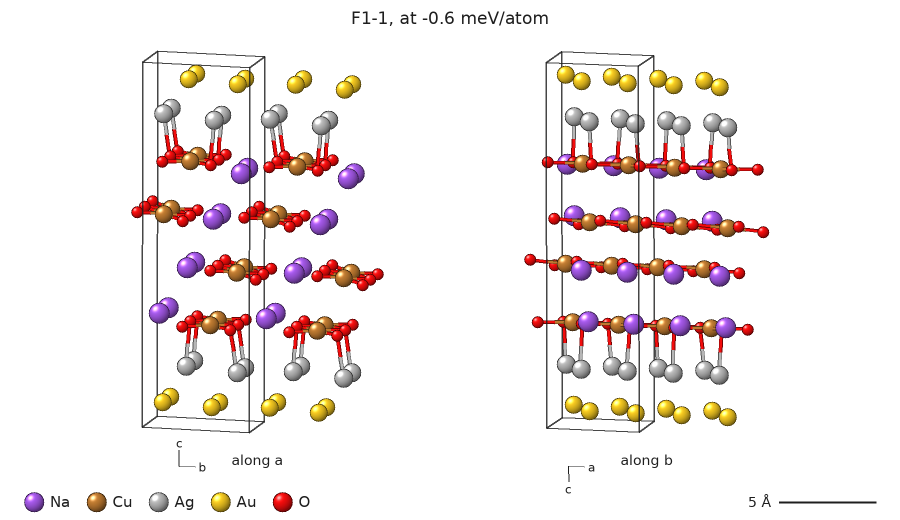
F1-1, at -0.6 meV/atom, seen along a (left) and along b (right), with its conventional cell outlined. The bonds of Na are left out.

The special quasirandom structure of F1, relaxed:
P1; a 5.965, b 6.375, c 20.000, α 87.3, β 86.9, γ 69.3
Na 0.452 0.244 0.191
Na 0.494 0.106 0.420
Na 0.559 0.170 0.903
Na 0.879 0.458 0.798
Na 0.420 0.817 0.556
Na 0.997 0.099 0.436
Na 0.055 0.184 0.941
Na 0.828 0.591 0.185
Cu 0.590 0.436 0.307
Cu 0.463 0.882 0.269
Cu 0.342 0.644 0.987
Cu 0.928 0.835 0.565
Cu 0.323 0.484 0.810
Cu 0.768 0.603 0.431
Cu 0.738 0.701 0.690
Cu 0.750 0.640 0.984
Ag 0.523 0.745 0.875
Ag 0.438 0.987 0.047
Ag 0.328 0.666 0.124
Ag 0.657 0.328 0.580
Ag 0.659 0.318 0.051
Ag 0.018 0.099 0.142
Ag 0.121 0.392 0.304
Ag 0.949 0.896 0.277
Au 0.234 0.702 0.696
Au 0.655 0.157 0.749
Au 0.269 0.594 0.434
Au 0.024 0.755 0.898
Au 0.182 0.989 0.790
Au 0.935 0.882 0.040
Au 0.148 0.329 0.578
Au 0.117 0.414 0.056
O 0.529 0.153 0.298
O 0.440 0.800 0.447
O 0.473 0.129 0.552
O 0.704 0.834 0.777
O 0.461 0.598 0.224
O 0.606 0.401 0.402
O 0.304 0.543 0.601
O 0.567 0.503 0.730
O 0.166 0.084 0.238
O 0.937 0.784 0.469
O 0.999 0.116 0.547
O 0.919 0.884 0.659
O 0.750 0.673 0.303
O 0.094 0.391 0.418
O 0.816 0.575 0.599
O 0.207 0.256 0.848
Na has 1 to 4 O at 2.12–2.54 Å (uncounted ones from 2.57); Cu has 0 to 4 O at 1.89–2.14 Å; Ag has 0 to 4 O at 2.06–2.49 Å; Au has 0 to 4 O at 1.96–3.17 Å (uncounted ones from 2.62); Cu–Ag contacts of 2.56–2.60 Å; Cu–Cu contacts of 2.42 Å; Cu–Au contacts of 2.52 Å; Ag–Ag contacts of 2.75 Å.
Volume 14.79 Å³/atom. Energy +340.3 meV/atom.

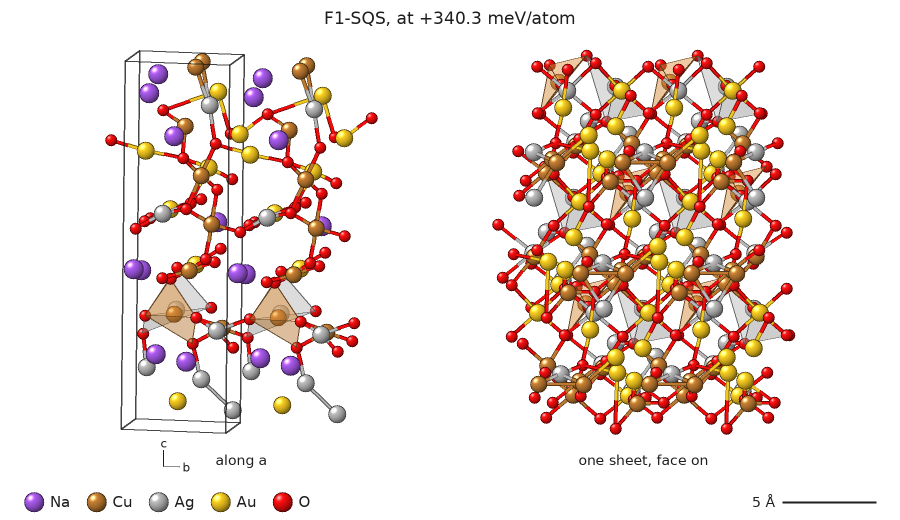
F1-SQS, at +340.3 meV/atom, seen along a (left) and as one sheet, face on (right), with its conventional cell outlined. Polyhedra are drawn round Cu and Ag where four to nine neighbours enclose it, and the bonds of Na are left out.

## Competing phases

355 phases of these elements were relaxed in the same potential. They are known or predicted structures, some with an element swapped. The lowest mixture of them with the composition NaCuAgAuO2, by shares of the atoms, with formation energies in eV per atom:
0.6667 of NaCuO2 (C2/m), -1.1104
0.3333 of AgAu (P4/mmm), -0.0699
The mixture's formation energy is -0.7636 and that of the lowest state of NaCuAgAuO2 is -0.7016 eV per atom, so the crystal lies 61.9 meV/atom above the mixture at 0 K, without zero-point energy. At 0 K in this potential, NaCuAgAuO2 is unstable against decomposition into NaCuO2 and AgAu. A competing phase that the list lacks would raise that height.

Other phases, with the space group that each started in, its formation energy in eV per atom and its height in meV per atom above that mixture's plane, which isn't unique, as the mixture has fewer phases than elements:
Na3Cu2O4 (P21/c) -1.197, 0
Na3AuO3 (P42/mnm) -1.180, 0
Ag2Au (Immm) -0.060, 0
Ag4Au3 (Immm) -0.065, 0
AgAu (Imma) -0.069, +1
Ag3Au2 (C2/m) -0.062, +2
Ag7Au3 (C2/m) -0.055, +2
Ag5Au3 (I-4m2) -0.059, +3
Ag8Au3 (C2/m) -0.053, +3
Ag3Au (I4/mmm) -0.051, +3
Ag3Au (Pm-3m) -0.051, +4
Na8Cu5O10 (Cm) -1.207, +5
Na7Cu3O8 (P-1) -1.245, +8
Na5Cu3O6 (P21/c) -1.214, +8
Ag3Au (P63/mmc) -0.045, +10
Ag4Au (I4/m) -0.042, +10
Na3CuO3 (Cmce) -1.284, +10
Na3Cu2O4 (Cmcm) -1.187, +10
Ag3Au4 (Immm) -0.064, +10
Ag5Au4 (I4/mmm) -0.056, +11
Ag5Au2 (C2/c) -0.045, +12
Ag2Au3 (P4/m) -0.063, +13
Ag5Au7 (P-1) -0.061, +14
Ag5Au (Cmmm) -0.034, +15
Ag13Au3 (Amm2) -0.036, +15
Na12Cu7O14 (Cm) -1.214, +15
AgAu (R-3m) -0.054, +16
NaCuO2 (Cmcm) -1.095, +16
Ag3Au5 (Cmmm) -0.062, +16
Ag7Au2 (P-31m) -0.036, +16
Ag4Au5 (I4/mmm) -0.056, +18
Ag7Au5 (Pmm2) -0.046, +18
Ag7Au (Fm-3m) -0.026, +20
Ag13Au2 (P-1) -0.026, +21
Ag8Au (I4/mmm) -0.024, +22
Na4Cu3O6 (P-1) -1.147, +23
AgAu2 (Immm) -0.057, +24
Na3CuO3 (P42/mnm) -1.269, +24
Ag3Au7 (C2/m) -0.055, +27
Na5AuO4 (Fddd) -1.257, +30
Ag3Au8 (C2/m) -0.051, +33
AgAu3 (Pm-3m) -0.052, +33
Na2CuO2 (Cmc21) -1.232, +34
Na4Cu3O6 (Cm) -1.136, +35
AgAu3 (I4/mmm) -0.050, +35
Ag (Fm-3m) 0.000, +39
Ag (P63/mmc) 0.001, +40
Ag2Au5 (C2/c) -0.041, +42
AgAu3 (P63/mmc) -0.043, +43
Na3Cu2O4 (C2/m) -1.154, +43
Ag (P63/mmc) 0.004, +43
Na2CuO2 (Immm) -1.219, +48
AgAu4 (I4/m) -0.040, +49
Ag2Au7 (P-31m) -0.038, +49
Na7Cu7O13 (P1) -1.070, +51
Na5AuO4 (P-1) -1.235, +52
NaAgO (I-4m2) -0.866, +53
NaAgO (I4/mmm) -0.866, +53
Ag3Au13 (Amm2) -0.036, +54
Ag6Au (R-3m) 0.006, +54
Na2CuO2 (P21/m) -1.204, +63
Na4Cu3O6 (C2/m) -1.106, +65
AgAu7 (Fm-3m) -0.027, +67
NaCu2O2 (Pnma) -1.000, +67
NaCuO (I4/mmm) -1.137, +68
AgAu5 (Cm) -0.022, +68
Na3AuO2 (P42/mnm) -1.169, +69
AgAu8 (I4/mmm) -0.023, +71
Na3AuO2 (Ibam) -1.168, +71
NaAuO2 (C2/m) -0.840, +72
NaAuO2 (P21/c) -0.840, +72
Na3AgO2 (Ibam) -1.156, +72
NaCu2O2 (P42/nmc) -0.992, +75
CuAg4Au5 (P4/mmm) -0.075, +80
Ag6Au5 (C2/m) 0.014, +81
Na2Cu3O4 (Immm) -1.004, +83
CuAg3Au12 (P4/mmm) -0.051, +88
NaCu2O3 (C2/m) -0.937, +91
Na4Cu2O3 (I41/a) -1.225, +91
NaCu2O3 (C2/m) -0.934, +94
Na3CuO2 (P42/mnm) -1.277, +95
Na4CuO3 (Cc) -1.273, +96
Na3AgO3 (P42/mnm) -1.073, +98
NaAuO (I4/mmm) -0.842, +98
Na3CuO2 (Ibam) -1.270, +101
Au (Fm-3m) 0.000, +101
Au (Immm) 0.000, +101
AgAu6 (R-3) 0.011, +103
Na3CuO2 (P21/c) -1.268, +103
NaO (P-62m) -1.256, +103
Na5CuO4 (P4/nmm) -1.263, +103
Na3CuO2 (P41212) -1.265, +106
NaCu5O6 (P2/m) -0.835, +109
Au (P63/mmc) 0.009, +110
Au (Cmcm) 0.009, +110
Na7Cu2O6 (C2/c) -1.223, +110
Na3AgO2 (P42/mnm) -1.117, +111
NaO (Immm) -1.248, +112
NaAg3O2 (Ibam) -0.496, +114
NaO (Cmce) -1.245, +114
NaO (P63/mmc) -1.242, +118
NaAuO2 (Cmcm) -0.791, +120
CuO (Cccm) -0.734, +128
CuO (P42/mmc) -0.733, +128
CuO (C2/c) -0.733, +128
Na5AuO3 (P2/m) -1.209, +129
Na9Cu2O7 (Pca21) -1.238, +130
Na8Au5O10 (Cm) -0.909, +130
NaCu2O3 (Pmmn) -0.896, +132
Na2O (Fm-3m) -1.399, +139
NaCuO (Cmcm) -1.066, +139
Na9Cu2O7 (P213) -1.228, +139
NaCu3O4 (Pm-3n) -0.846, +140
Na6CuO4 (Cc) -1.274, +141
CuAg9 (P4/mmm) 0.018, +143
Na14Cu2O9 (P-3) -1.281, +149
CuAg8 (I4/mmm) 0.020, +154
Na6CuO4 (P42/nmc) -1.256, +159
NaCu3O4 (P4122) -0.825, +160
CuAg7 (P4/mmm) 0.023, +169
CuAu8 (I4/mmm) -0.020, +170
Cu2Ag2O3 (I41/amd) -0.443, +178
Ag3O (P-31m) -0.056, +180
NaAgO2 (P21/c) -0.714, +182
Na3Cu5O4 (P21/c) -0.941, +182
Cu2Au13 (P-1) -0.020, +187
CuAg6 (I4/mmm) 0.026, +187
CuAu7 (Fm-3m) -0.013, +188
NaAg2O2 (Pnma) -0.533, +191
Na8Ag5O10 (Cm) -0.834, +192
Na4Cu6O5 (P-62c) -0.947, +192
NaAgO2 (C2/m) -0.703, +193
CuAgAu2 (P4/mmm) -0.084, +200
Na3Ag2O4 (C2/m) -0.806, +201
CuAu5 (P4/mmm) -0.032, +201
Na2O (P42/mnm) -1.335, +203
Na2O (Pnnm) -1.335, +203
Cu3Ag17 (P1) 0.039, +206
CuAg5 (P4/mmm) 0.030, +212
Cu4O3 (I41/amd) -0.646, +220
CuAu4 (I4/mmm) -0.039, +221
Cu3Au13 (Amm2) -0.028, +223
NaCu3O2 (Ibam) -0.809, +230
CuAu6 (R-3m) 0.018, +233
CuAg4 (P4/nmm) 0.023, +234
NaAgO2 (P21/c) -0.657, +239
CuAg2O2 (Immm) -0.282, +243
CuAu4 (R-3m) -0.016, +244
Ag2O (Pn-3m) -0.055, +246
Ag2O (Cmce) -0.055, +246
NaAgO2 (Cmcm) -0.650, +246
CuAu3 (Pm-3m) -0.052, +248
CuAu3 (Pmmm) -0.048, +252
Cu2Au7 (P-31m) -0.026, +252
CuAu3 (I4/mmm) -0.047, +253
Cu2Ag7 (I4/mmm) 0.026, +255
CuAu3 (P63/mmc) -0.044, +256
NaAu8 (I4/mmm) -0.043, +257
NaAg12 (I4/mmm) 0.077, +258
Cu8O7 (Cm) -0.600, +264
CuAgO2 (C2/m) -0.382, +265
Ag2O (Ibam) -0.036, +265
Cu2AgAu3 (P4/mmm) -0.088, +268
Cu3Au8 (C2/m) -0.046, +272
CuAgO2 (P21/c) -0.374, +273
Cu8O7 (C2) -0.590, +274
NaAg8 (I4/mmm) 0.035, +280
CuAg3 (P4/nmm) 0.029, +282
Cu3Au7 (C2/m) -0.056, +284
NaCu6O8 (Fm-3m) -0.638, +287
Cu3O4 (P21/c) -0.568, +288
NaAgAu4 (F-43m) -0.100, +290
Cu2Au5 (C2/c) -0.036, +292
CuAu2 (I4/mmm) -0.066, +300
NaAg7 (Fm-3m) 0.033, +304
NaAu5 (P6/mmm) -0.094, +306
Na2Ag17 (R-3m) 0.076, +310
NaAg3O4 (Pm-3n) -0.354, +310
CuAgO2 (P63/mmc) -0.332, +315
CuAgO2 (R-3m) -0.332, +315
Cu2Ag5 (I4/mmm) 0.033, +317
Cu4AgAu5 (P4/mmm) -0.092, +321
Cu3Ag7 (P4/mmm) 0.027, +323
Na2O3 (I-43d) -0.929, +324
Cu3Au5 (P4/mmm) -0.075, +325
CuAuO2 (C2/m) -0.338, +325
AgAuO2 (P21/c) -0.114, +334
CuAuO2 (R-3m) -0.325, +337
CuAuO2 (P63/mmc) -0.325, +337
Cu2O (Pn-3m) -0.535, +338
Cu2Au3 (I4/mmm) -0.080, +340
NaO2 (Pnnm) -0.833, +348
NaO2 (Pa-3) -0.829, +353
AgAuO2 (Pmna) -0.094, +354
CuAg2 (I4/mmm) 0.030, +354
Na2Au7 (R-3m) -0.144, +355
Ag2O (P-3m1) 0.062, +363
Na3AgAu8 (R3m) -0.181, +363
NaO2 (P21/c) -0.815, +367
NaO2 (Pbca) -0.808, +373
NaAu3 (P63/mmc) -0.171, +378
Cu5Au7 (C2/m) -0.048, +384
Cu4Au5 (I4/mmm) -0.069, +386
NaAu2O4 (I41/a) -0.383, +388
Cu3Au4 (I4/mmm) -0.050, +392
Cu3Ag5 (P4/mmm) 0.034, +394
Ag4O3 (I41/amd) 0.021, +397
AgAuO2 (Pmmm) -0.049, +398
CuAu (P4/mmm) -0.098, +401
CuAu (Imma) -0.094, +405
Cu3O4 (Ibam) -0.446, +410
Cu2Ag3 (P4/nmm) 0.030, +412
NaAg5 (P6/mmm) 0.064, +412
Ag4O3 (P4/mmm) 0.040, +416
Cu2O3 (Fdd2) -0.433, +421
NaAu3 (Pm-3m) -0.117, +432
AgO (P21/c) 0.000, +432
Cu5Au6 (Immm) -0.030, +433
AgO (I41/a) 0.003, +435
Cu2AgO4 (P-1) -0.298, +436
NaAu3 (I4/mmm) -0.113, +436
NaAu2 (Fd-3m) -0.261, +438
NaAu3 (P63/mmc) -0.109, +440
Cu3Ag4 (I4/mmm) 0.038, +444
Cu4Ag5 (I4/mmm) 0.034, +454
AgAu2O4 (I41/a) -0.046, +460
Na3AuO (Pm-3m) -0.856, +465
NaAu2 (P63/mmc) -0.233, +465
Cu4Au3 (Immm) -0.089, +467
Cu5Au4 (I4/mmm) -0.073, +470
NaAu6O8 (Fm-3m) -0.137, +470
Na2AgAu3 (C2/m) -0.217, +471
AgO (C2/c) 0.040, +472
AgO (Cccm) 0.040, +472
Cu2O3 (Ia-3) -0.381, +473
CuAu (R-3m) -0.025, +474
Na2Ag7 (R-3m) 0.041, +492
Cu3Au2 (P4/m) -0.082, +497
Cu7Au5 (C2/m) -0.068, +497
CuAg (P4/nmm) 0.031, +498
NaAg6O8 (Fm-3m) -0.076, +507
Au2O3 (Fdd2) -0.025, +511
AuO (C2/c) 0.049, +512
AuO (P21/c) 0.049, +512
Cu7Au6 (R-3m) -0.015, +515
NaO3 (Imm2) -0.576, +517
Cu5Au3 (Cmmm) -0.081, +518
NaAgAu (Imma) -0.160, +518
AuO (I41/a) 0.075, +538
Cu5Ag4 (I4/mmm) 0.037, +552
Na6AuO2 (P4/mmm) -0.903, +554
Cu2Au (Cmcm) -0.077, +554
NaAg3 (I4/mmm) 0.063, +566
Au3O4 (P21/c) 0.062, +577
Na2Ag3Au (C2/m) -0.090, +578
Cu7Au3 (C2/m) -0.075, +583
Ag3O4 (P21/c) 0.097, +585
Cu3Ag2 (P4/nmm) 0.037, +590
Cu5Au2 (C2/m) -0.071, +598
Cu8Au3 (C2/m) -0.071, +609
Na2CuAu3 (R-3m) -0.219, +612
NaO4 (P4/mbm) -0.424, +616
Cu5Ag3 (P4/mmm) 0.041, +616
Cu3Au (Pm-3m) -0.077, +621
Cu3Au (I4/mmm) -0.072, +626
Na2O9 (P21/c) -0.393, +627
Cu3Au (P63/mmc) -0.069, +628
Na2Au3 (Immm) -0.180, +638
Ag2O3 (Fdd2) 0.132, +643
NaAg2 (Fd-3m) -0.009, +648
Cu2Ag (I4/mmm) 0.040, +651
NaAg2 (P63/mmc) 0.000, +657
Cu7Ag3 (P4/mmm) 0.039, +679
Cu4Au (I4/m) -0.052, +685
Cu13Au3 (Amm2) -0.037, +711
Na6Au7 (R-3m) -0.215, +713
Cu5Au (Cmmm) -0.044, +720
Cu3Ag (P4/nmm) 0.043, +725
Cu7Ag2 (I4/mmm) 0.041, +747
NaO8 (Cm) -0.184, +760
Cu4Ag (P4/nmm) 0.039, +764
Cu13Au2 (P-1) -0.023, +768
NaO8 (C2/m) -0.173, +771
NaO8 (C2) -0.173, +771
Cu7Au (Fm-3m) -0.023, +774
NaAu (P63/mmc) -0.220, +777
Cu8Au (I4/mmm) -0.027, +781
Cu6Au (R-3m) 0.000, +783
O2 (C2/m) 0.000, +826
Cu7Ag (Pmmm) 0.038, +827
O2 (P41212) 0.003, +828
Cu8Ag (I4/mmm) 0.034, +835
Cu9Ag (Pmmm) 0.031, +842
Na2Ag3 (Immm) 0.077, +858
Cu19Ag (P-1) 0.018, +872
Na6Au2O (Fm-3m) -0.500, +876
NaAu (Pm-3m) -0.104, +894
Cu (Fm-3m) 0.000, +897
Cu (P63/mmc) 0.003, +900
Cu (P63/mmc) 0.008, +904
Na6Ag7 (R-3m) 0.015, +910
Na4Au3 (C2/m) -0.189, +936
Na6Au5 (Immm) -0.122, +957
Na4Au3 (C2/c) -0.160, +965
Na5Au4 (C2/m) -0.119, +978
Na3Au2 (C2/c) -0.195, +981
NaAg (P63/mmc) 0.036, +1002
Na3Au2 (P42/mnm) -0.150, +1027
NaAg (I41/amd) 0.066, +1032
Na5Au3 (I4/mcm) -0.153, +1068
Na2Au (I4/mcm) -0.173, +1123
Na6Ag5 (P-1) 0.073, +1124
Na6O (P63/m) -0.530, +1211
Na4AgAu (P4/mcc) -0.070, +1216
Na3Ag2 (Immm) 0.081, +1233
Na8Ag5 (I-43m) 0.079, +1259
Na7Au3 (P63mc) -0.090, +1266
Na5Au2 (C2/c) -0.114, +1268
Na2Ag (I4/mcm) 0.034, +1309
Na8Au3 (R-3m) -0.093, +1312
Na3Au (Cmcm) -0.108, +1337
Na8AgAu2 (C2/m) -0.056, +1343
Na3Au (Fm-3m) -0.091, +1354
Na3Au (I4/mmm) -0.091, +1354
Na3Au (P63/mmc) -0.088, +1358
Na15Au4 (I-43d) -0.085, +1431
Na5Ag2 (C2/c) 0.073, +1436
Na4Au (I41/a) -0.068, +1467
Na3Ag (P63/mmc) 0.070, +1500
Na3Ag (Fm-3m) 0.074, +1504
Na3Ag (I4/mmm) 0.075, +1505
Na5Au (Pmma) -0.063, +1531
Na4Ag (Ibam) 0.036, +1558
Na13Au2 (P-1) -0.050, +1605
Na6Au (R-3m) -0.017, +1620
Na5Ag (Pmma) 0.051, +1636
Na7Au (R-3m) -0.010, +1659
Na6Ag (Cmcm) 0.038, +1666
Na8Au (I4/mmm) -0.017, +1677
Na13Ag2 (P-1) 0.041, +1687
Na7Ag (R-3m) 0.056, +1717
Na12Au (Im-3) -0.010, +1745
Na15Au (P-6m2) 0.008, +1790
Na15Ag (P-6m2) 0.036, +1814
Na (Im-3m) 0.000, +1894
Na (I-43d) 0.000, +1894
Na (P63/mmc) 0.000, +1894

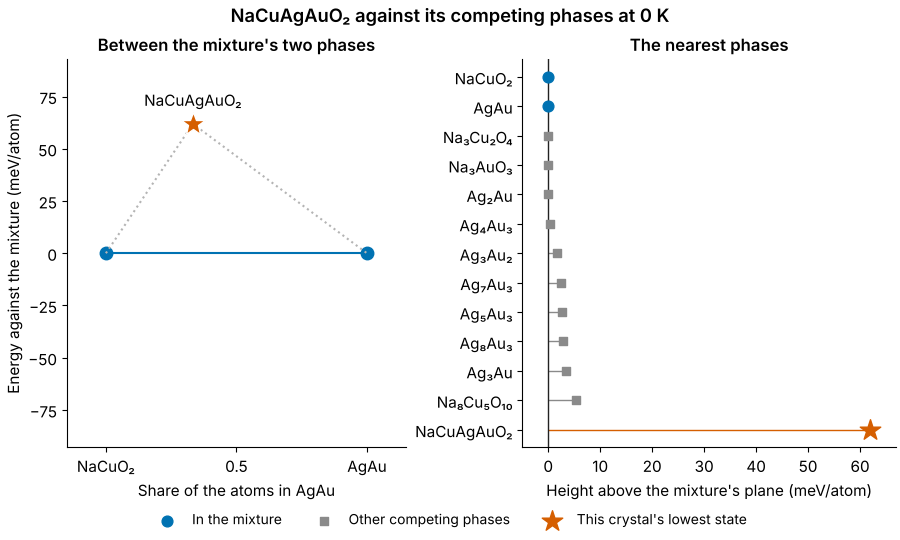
At 0 K the lowest state of NaCuAgAuO2 lies 61.9 meV/atom above the lowest mixture of the competing phases that were tried, which by shares of the atoms is 67% NaCuO2 and 33% AgAu. On the right, the lowest form of each nearby phase is set against a plane through the mixture's energies. With fewer phases than elements that plane isn't unique, so the other phases' heights depend on its choice.

## The polymorphs against temperature

A polymorph is one ordered structure, or one framework with all its orderings, and states of nearly the same structure count as one. Its free energy is its static energy, with the free energy of its own orderings if it has any, plus harmonic vibrations, which for a framework are interpolated between those of up to three orderings. The symmetry copies of a framework's lowest ordering don't count as entropy in it. Polymorphs don't mix: at each temperature the crystal takes the one of lowest free energy. The harmonic estimate flatters floppy frameworks, above all when hot, and knows nothing of melting. Orderings are worked out for only a few frameworks at most, so any other polymorph has no entropy of mixing, and its free energy is an upper bound.

The polymorphs in order of free energy at 300 K, with the space group (at a tolerance of its own, so it can differ from the other tables') and the volume in Å³/atom of the lowest state, and the energy in meV per atom above the products: static, and then the free energy at 100, 300, 600 and 900 K:
F1, P-1, 13.27: +61.4; +58.5, +56.7, +51.7, +44.0 (orderings of one framework)
S178, P1, 13.64: +89.2; +85.8, +84.5, +81.6, +78.3
S233, P1, 14.45: +97.2; +93.8, +92.4, +89.2, +85.7 (vibrations borrowed from the most alike state)
S274, P1, 14.45: +100.2; +96.9, +95.4, +92.3, +88.8 (vibrations borrowed from the most alike state)
S313, P1, 13.79: +103.9; +99.4, +97.1, +92.4, +87.3
S306, P1, 14.55: +103.2; +99.9, +98.4, +95.3, +91.8 (vibrations borrowed from the most alike state)
S318, Cm, 14.35: +104.3; +100.9, +99.5, +96.4, +92.9 (vibrations borrowed from the most alike state)
S320, P1, 14.35: +104.5; +101.2, +99.7, +96.6, +93.1 (vibrations borrowed from the most alike state)
S312, P1, 14.63: +103.7; +101.3, +100.0, +97.3, +94.4 (vibrations borrowed from the most alike state)
S344, P1, 14.66: +106.7; +104.3, +102.9, +100.2, +97.3
S346, Cm, 14.56: +107.2; +104.6, +103.1, +100.3, +97.1
S350, P1, 14.34: +108.5; +105.3, +103.7, +100.3, +96.7
S358, P1, 14.37: +109.7; +106.1, +104.4, +100.8, +96.8

Would NaCuAgAuO2 split into other compounds? At each temperature in K, its lowest polymorph, that polymorph's free energy in meV per atom above the products', so that it splits where this is positive, and the reaction:
0 (static): S1, +61.9; NaCuAgAuO2 → NaCuO2 + AgAu
100: F1, +58.5; NaCuAgAuO2 → NaCuO2 + AgAu
200: F1, +57.7; NaCuAgAuO2 → NaCuO2 + AgAu
300: F1, +56.7; NaCuAgAuO2 → NaCuO2 + AgAu
450: F1, +54.6; NaCuAgAuO2 → NaCuO2 + AgAu
600: F1, +51.7; NaCuAgAuO2 → NaCuO2 + AgAu
750: F1, +48.1; NaCuAgAuO2 → NaCuO2 + AgAu
900: F1, +44.0; NaCuAgAuO2 → NaCuO2 + AgAu

In this potential, at 100, 200, 300, 450, 600, 750 and 900 K NaCuAgAuO2 is unstable, and would split into AgAu and NaCuO2. The products are the lowest mixture of the competing phases at each temperature, as ordered harmonic solids or ideal gases at 1 bar. There are no liquids, so a temperature at which a gas appears is rough. They form no solid solutions, which flatters a hot crystal. Nothing here says how fast it would split. Among the products at 0 K, AgAu came from a known structure with an element swapped.

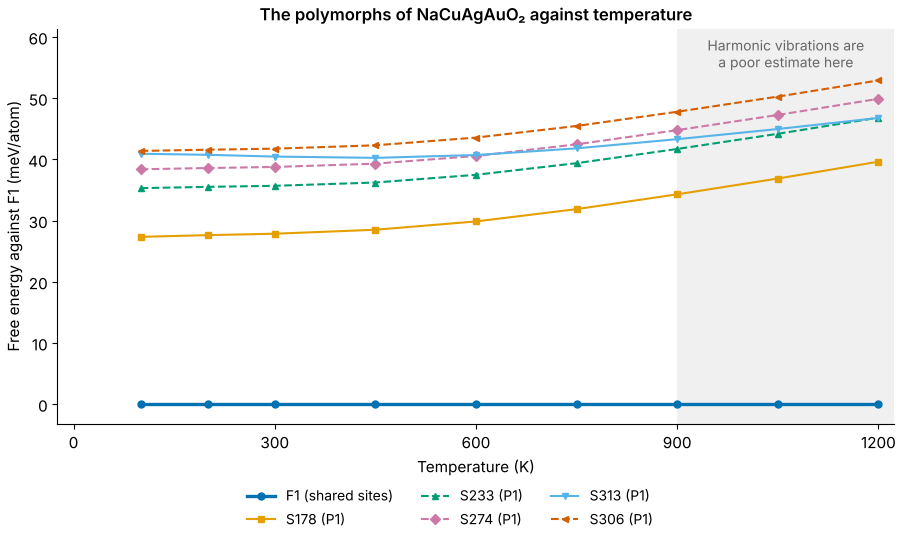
The free energies of the 6 polymorphs that come nearest to the lowest at some temperature up to 900 K, each with harmonic vibrations and any orderings of its own. The lowest is F1 from 100 to 900 K. The next is S178 at 300 K, 27.9 meV/atom higher, and S178 at 900 K, 34.3 meV/atom higher. Dashed lines are rough: S233, S274 and S306 have a like state's vibrations.

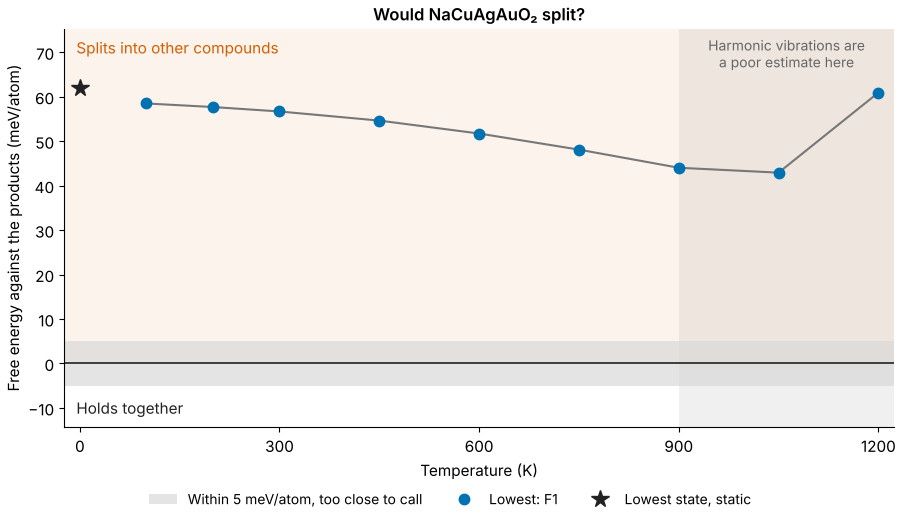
The free energy of the lowest polymorph against the lowest products at each temperature, in the learned potential with harmonic vibrations on both sides. It lies at +56.7 meV/atom at 300 K and +44.0 at 900 K. The products are AgAu and NaCuO2 at 300 K, and the same at 900 K. By 1200 K they are AgAu, NaCuO and O2 gas. They form no solid solutions, and nothing is allowed to melt.
